# Thermal conductivity of the lattice: Cs3ReS3F, polymorph S3

The DFT runs are in VASP (r²SCAN+rVV10).

The nominal charges in Cs3ReS3F are Cs +1, Re +4, S -2 and F -1.

The phonons here are calculated in the learned interatomic potential that was used for the structure search.

Phonons carry heat in two ways. Each mode travels as a particle until it is scattered, which gives κ = Σ c·v·v·τ/V from its heat capacity c, group velocity v and lifetime τ. Where branches lie closer together than their widths, heat also passes between them like a wave. That second part, the coherence, comes from the terms of the Green–Kubo formula that join two different branches at one wave vector, each weighted by a Lorentzian of their difference in frequency with the sum of their widths. It is negligible in simple crystals, but its share grows with temperature, and it can dominate in large or soft cells. Both need the modes' widths, and so the cubic part of the energy.

## Polymorph S3

The structure (16 atoms in the primitive cell) is at rest in the potential, and its harmonic constants come from a supercell of 1488 atoms.

### How anharmonic it is

Six supercells were drawn at each temperature from the harmonic phonons' own distribution of displacements, with zero-point motion and without modes under 0.3 THz. The measure is the rms of the force that the harmonic constants miss, over the rms of the whole force. The test's supercell is smaller than the phonons', and has harmonic constants of its own. Perturbation theory is taken here to be rough where that passes 0.4.

| T (K) | All atoms | F | S | Cs | Re |
| --- | --- | --- | --- | --- | --- |
| 100 | 0.142 | 0.249 | 0.138 | 0.233 | 0.126 |
| 300 | 0.267 | 0.449 | 0.269 | 0.390 | 0.196 |
| 600 | 0.411 | 0.674 | 0.386 | 0.569 | 0.251 |

### Third-order force constants

Each atom of the primitive cell was moved by ±0.03 Å along each axis, together with each atom within 6.79 Å of it, in a supercell of 96 atoms. That took 26,136 supercells. From the force F on a third atom, Φ = −[F(+,+) − F(+,−) − F(−,+) + F(−,−)]/(4h²), where h is the step. The constants were kept for the 17,998 ordered sets of three atoms, the first in the primitive cell, that all lie within that range of one another. They should not depend on the order of the three, and averaging over the orders changed them by 0.59%. They should also sum to zero over any one atom, since moving the whole crystal costs nothing. The cut-off breaks that rule slightly, and restoring it changed them by 0.37%.

### Widths

A mode decays into two others, or merges with one, at a rate given by the golden rule, and its width is that rate over 2π. The sum runs over a mesh of 512 wave vectors, of which 154 are distinct, with tetrahedra for the conservation of energy. Natural isotopes add a width that doesn't depend on temperature. Widths here are full widths in THz, and a lifetime is τ = 1/(2π × width). These are the optical modes at Γ. The rule fails for a mode that is wider than its frequency, and overstates the isotopes' width in a flat branch. No separate long-range electric term is added to the phonons, so the splitting of longitudinal from transverse optical modes is missing at Γ and rough near it.

| Mode | THz | Width at 100 K | 300 K | 600 K | From isotopes | Lifetime at 300 K (ps) |
| --- | --- | --- | --- | --- | --- | --- |
| 4 | 0.70 | 0.0369 | 0.1165 | 0.2343 | 0.0000 | 1.37 |
| 5 | 1.18 | 0.0307 | 0.1041 | 0.2109 | 0.0000 | 1.53 |
| 6 | 1.22 | 0.0203 | 0.0687 | 0.1392 | 0.0000 | 2.32 |
| 7 | 1.33 | 0.0233 | 0.0832 | 0.1695 | 0.0000 | 1.91 |
| 8 | 1.35 | 0.0210 | 0.0709 | 0.1437 | 0.0000 | 2.24 |
| 9 | 1.47 | 0.0309 | 0.0979 | 0.1970 | 0.0000 | 1.63 |
| 10 | 1.64 | 0.0263 | 0.0827 | 0.1662 | 0.0000 | 1.92 |
| 11 | 1.73 | 0.0200 | 0.0646 | 0.1302 | 0.0000 | 2.46 |
| 12 | 1.90 | 0.0503 | 0.1567 | 0.3146 | 0.0000 | 1.02 |
| 13 | 1.94 | 0.0367 | 0.1138 | 0.2285 | 0.0000 | 1.40 |
| 14 | 1.98 | 0.0421 | 0.1325 | 0.2663 | 0.0000 | 1.20 |
| 15 | 2.12 | 0.0221 | 0.0723 | 0.1461 | 0.0000 | 2.20 |
| 16 | 2.14 | 0.0276 | 0.0904 | 0.1826 | 0.0000 | 1.76 |
| 17 | 2.17 | 0.0289 | 0.0929 | 0.1871 | 0.0000 | 1.71 |
| 18 | 2.26 | 0.0240 | 0.0743 | 0.1492 | 0.0000 | 2.14 |
| 19 | 2.32 | 0.0335 | 0.1024 | 0.2052 | 0.0000 | 1.55 |
| 20 | 2.44 | 0.0314 | 0.0966 | 0.1938 | 0.0000 | 1.65 |
| 21 | 2.62 | 0.0483 | 0.1512 | 0.3037 | 0.0001 | 1.05 |
| 22 | 2.76 | 0.0494 | 0.1538 | 0.3088 | 0.0000 | 1.03 |
| 23 | 2.99 | 0.0421 | 0.1302 | 0.2613 | 0.0000 | 1.22 |
| 24 | 3.25 | 0.1336 | 0.4130 | 0.8288 | 0.0020 | 0.384 |
| 25 | 3.46 | 0.1553 | 0.4829 | 0.9696 | 0.0016 | 0.329 |
| 26 | 3.53 | 0.2027 | 0.6352 | 1.2765 | 0.0002 | 0.250 |
| 27 | 4.17 | 0.0753 | 0.2217 | 0.4428 | 0.0012 | 0.714 |
| 28 | 4.35 | 0.1333 | 0.4185 | 0.8413 | 0.0002 | 0.380 |
| 29 | 4.40 | 0.1253 | 0.3717 | 0.7428 | 0.0008 | 0.427 |
| 30 | 4.47 | 0.0859 | 0.2505 | 0.4997 | 0.0006 | 0.634 |
| 31 | 4.73 | 0.0699 | 0.2051 | 0.4095 | 0.0057 | 0.755 |
| 32 | 4.97 | 0.2971 | 0.8503 | 1.6930 | 0.0003 | 0.187 |
| 33 | 5.11 | 0.0660 | 0.1849 | 0.3676 | 0.0340 | 0.727 |
| 34 | 5.12 | 0.0432 | 0.1209 | 0.2401 | 0.0062 | 1.25 |
| 35 | 5.41 | 0.0288 | 0.0792 | 0.1570 | 0.0124 | 1.74 |
| 36 | 5.42 | 0.0626 | 0.1743 | 0.3464 | 0.0045 | 0.890 |
| 37 | 5.46 | 0.0432 | 0.1248 | 0.2488 | 0.0096 | 1.18 |
| 38 | 5.62 | 0.1170 | 0.3501 | 0.7003 | 0.0002 | 0.454 |
| 39 | 5.70 | 0.0467 | 0.1334 | 0.2667 | 0.0082 | 1.12 |
| 40 | 5.71 | 0.1146 | 0.3141 | 0.6224 | 0.0121 | 0.488 |
| 41 | 6.46 | 0.2192 | 0.5967 | 1.1812 | 0.0000 | 0.267 |
| 42 | 7.55 | 0.0104 | 0.0373 | 0.0776 | 0.0571 | 1.69 |
| 43 | 12.59 | 0.0039 | 0.0127 | 0.0256 | 0.0277 | 3.94 |
| 44 | 12.81 | 0.0050 | 0.0164 | 0.0333 | 0.0244 | 3.90 |
| 45 | 12.94 | 0.0090 | 0.0217 | 0.0424 | 0.0182 | 3.98 |
| 46 | 13.17 | 0.0057 | 0.0131 | 0.0252 | 0.0405 | 2.97 |
| 47 | 13.24 | 0.0018 | 0.0051 | 0.0102 | 0.0587 | 2.49 |
| 48 | 13.66 | 0.0051 | 0.0139 | 0.0274 | 0.0325 | 3.43 |

Over the whole mesh at 300 K, with the branches numbered by frequency and the means weighted by heat capacity:

| Branch | Mean THz | Heat capacity (kJ/(m³ K)) | Mean speed (km/s) | Mean width (THz) | Particle conductivity (mW/(m K)) |
| --- | --- | --- | --- | --- | --- |
| 1 | 0.65 | 29.0 | 0.755 | 0.0572 | 42.7 |
| 2 | 0.79 | 29.0 | 0.754 | 0.0447 | 63.9 |
| 3 | 0.93 | 29.0 | 0.747 | 0.0504 | 47.0 |
| 4 | 1.09 | 29.1 | 0.615 | 0.0614 | 17.6 |
| 5 | 1.20 | 29.0 | 0.352 | 0.0679 | 3.7 |
| 6 | 1.29 | 29.0 | 0.428 | 0.0705 | 5.1 |
| 7 | 1.38 | 29.0 | 0.401 | 0.0753 | 4.3 |
| 8 | 1.46 | 29.0 | 0.372 | 0.0813 | 3.6 |
| 9 | 1.54 | 29.0 | 0.396 | 0.0809 | 3.9 |
| 10 | 1.63 | 29.0 | 0.340 | 0.0796 | 2.9 |
| 11 | 1.70 | 29.0 | 0.286 | 0.0766 | 2.2 |
| 12 | 1.81 | 28.9 | 0.383 | 0.0826 | 3.7 |
| 13 | 1.91 | 28.9 | 0.293 | 0.0871 | 1.9 |
| 14 | 1.98 | 28.9 | 0.285 | 0.0937 | 1.8 |
| 15 | 2.05 | 28.9 | 0.257 | 0.0915 | 1.3 |
| 16 | 2.10 | 28.9 | 0.267 | 0.0955 | 1.5 |
| 17 | 2.17 | 28.8 | 0.241 | 0.0953 | 1.1 |
| 18 | 2.25 | 28.8 | 0.217 | 0.1193 | 0.8 |
| 19 | 2.33 | 28.8 | 0.231 | 0.1259 | 0.9 |
| 20 | 2.46 | 28.8 | 0.331 | 0.1446 | 1.4 |
| 21 | 2.62 | 28.7 | 0.325 | 0.1385 | 1.6 |
| 22 | 2.81 | 28.6 | 0.299 | 0.1684 | 0.9 |
| 23 | 2.93 | 28.6 | 0.217 | 0.1612 | 0.6 |
| 24 | 3.22 | 28.5 | 0.218 | 0.3430 | 0.2 |
| 25 | 3.45 | 28.4 | 0.293 | 0.3800 | 0.4 |
| 26 | 3.75 | 28.3 | 0.501 | 0.5376 | 0.8 |
| 27 | 4.07 | 28.1 | 0.295 | 0.2705 | 0.6 |
| 28 | 4.28 | 28.0 | 0.392 | 0.3610 | 0.9 |
| 29 | 4.41 | 28.0 | 0.264 | 0.3159 | 0.4 |
| 30 | 4.57 | 27.9 | 0.444 | 0.4079 | 0.9 |
| 31 | 4.76 | 27.8 | 0.211 | 0.2742 | 0.3 |
| 32 | 5.00 | 27.6 | 0.299 | 0.4171 | 0.4 |
| 33 | 5.09 | 27.6 | 0.153 | 0.2172 | 0.2 |
| 34 | 5.19 | 27.5 | 0.232 | 0.2538 | 0.4 |
| 35 | 5.37 | 27.4 | 0.159 | 0.1481 | 0.3 |
| 36 | 5.44 | 27.4 | 0.102 | 0.1443 | 0.1 |
| 37 | 5.48 | 27.3 | 0.072 | 0.1430 | 0.1 |
| 38 | 5.56 | 27.3 | 0.226 | 0.2202 | 0.5 |
| 39 | 5.71 | 27.2 | 0.163 | 0.1911 | 0.3 |
| 40 | 5.88 | 27.1 | 0.668 | 0.4530 | 1.7 |
| 41 | 6.40 | 26.7 | 0.555 | 0.5782 | 0.9 |
| 42 | 7.55 | 25.8 | 0.028 | 0.0926 | 0.0 |
| 43 | 12.66 | 20.9 | 0.378 | 0.0477 | 3.6 |
| 44 | 12.89 | 20.7 | 0.420 | 0.0469 | 5.5 |
| 45 | 13.06 | 20.5 | 0.538 | 0.0493 | 10.0 |
| 46 | 13.23 | 20.3 | 0.385 | 0.0794 | 4.9 |
| 47 | 13.46 | 20.1 | 0.497 | 0.0419 | 11.2 |
| 48 | 13.65 | 19.9 | 0.352 | 0.0778 | 5.8 |

The heat capacity comes to 1.31 MJ/(m³ K), and the last column to 0.265 W/(m K). The mean mode moves at 0.35 km/s and has a width of 0.17 THz, against a mean spacing between branches of 13.87/48 = 0.29 THz. Weighted by the particle conductivity, the median speed is 1.18 km/s, the median lifetime 4.7 ps and the median mean free path 5.1 nm.

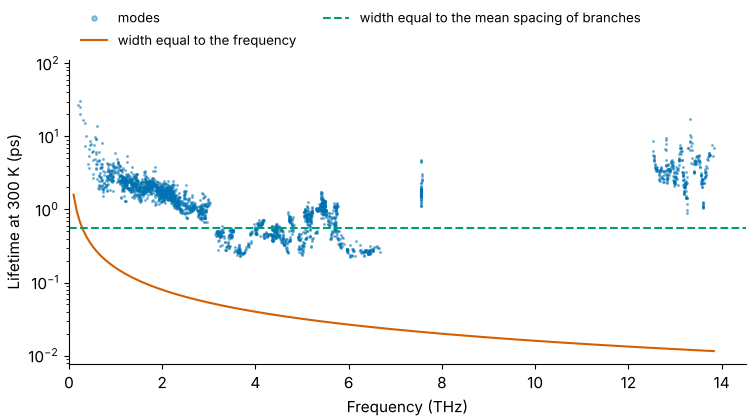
The lifetimes at 300 K of 2,500 modes of S3, picked at random from the mesh's distinct wave vectors. Modes below the dashed line overlap their neighbours, as do some above it where branches crowd. Below the solid line a mode would hardly oscillate, and none of those drawn lies there.

### The conductivity

Conductivities are in W/(m K). x, y and z are the Cartesian axes in which the conventional cell's unit vectors are a = (1.000, 0.000, 0.000), b = (0.000, 1.000, 0.000), c = (−0.222, 0.000, 0.975).

| T (K) | xx | yy | zz | yz | xz | xy | Mean as particles | Mean between branches | Mean in total | Width ÷ frequency, capped at 100%, mean by heat capacity |
| --- | --- | --- | --- | --- | --- | --- | --- | --- | --- | --- |
| 50 | 1.331 | 1.895 | 1.552 | 0.000 | 0.121 | 0.000 | 1.564 | 0.029 | 1.593 | 0.8% |
| 100 | 0.637 | 0.941 | 0.736 | 0.000 | 0.061 | 0.000 | 0.705 | 0.066 | 0.771 | 1.9% |
| 150 | 0.460 | 0.699 | 0.528 | 0.000 | 0.050 | 0.000 | 0.474 | 0.089 | 0.563 | 2.8% |
| 200 | 0.384 | 0.593 | 0.439 | 0.000 | 0.048 | 0.000 | 0.369 | 0.103 | 0.472 | 3.6% |
| 300 | 0.315 | 0.487 | 0.357 | 0.000 | 0.046 | 0.000 | 0.265 | 0.121 | 0.386 | 5.3% |
| 400 | 0.282 | 0.428 | 0.317 | 0.000 | 0.044 | 0.000 | 0.210 | 0.132 | 0.342 | 7.0% |
| 500 | 0.262 | 0.389 | 0.293 | 0.000 | 0.042 | 0.000 | 0.176 | 0.139 | 0.314 | 8.6% |
| 600 | 0.249 | 0.360 | 0.277 | 0.000 | 0.040 | 0.000 | 0.152 | 0.144 | 0.295 | 10.3% |
| 750 | 0.236 | 0.330 | 0.260 | 0.000 | 0.038 | 0.000 | 0.126 | 0.149 | 0.275 | 12.9% |
| 900 | 0.228 | 0.307 | 0.250 | 0.000 | 0.035 | 0.000 | 0.108 | 0.153 | 0.262 | 15.4% |

At 300 K the principal values are 0.285, 0.386 and 0.487, and the terms between branches give 31% of the mean. From 300 to 600 K the mean goes as T to the power −0.39, where particles with a classical heat capacity would give −1. The value at 50 K hangs on few modes, and is the least sure.

With the heat capacity C, the mean conductivity gives the diffusivity κ/C, which sets how fast a change of temperature spreads, and the effusivity √(κC), which sets how much heat a surface takes up.

| T (K) | κ (W/(m K)) | C (MJ/(m³ K)) | Diffusivity (mm²/s) | Effusivity (W √s/(m² K)) |
| --- | --- | --- | --- | --- |
| 100 | 0.771 | 0.989 | 0.780 | 870 |
| 300 | 0.386 | 1.31 | 0.294 | 710 |
| 600 | 0.295 | 1.37 | 0.215 | 640 |

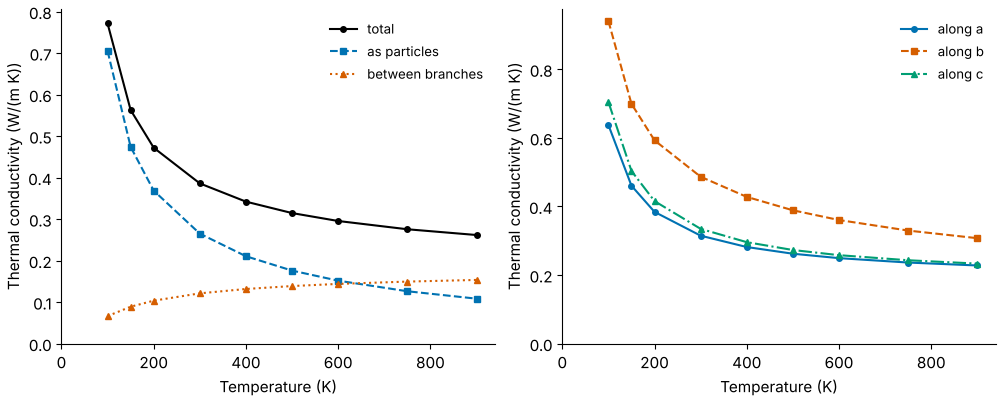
The lattice's thermal conductivity of S3, from the first run (on a mesh, with Lorentzian lines), as the mean over directions with its two parts (left), and in total along the conventional cell's axes (right).

### Which phonons carry it

| Frequency (THz) | Particle conductivity at 300 K (mW/(m K)) |
| --- | --- |
| 0.00 to 0.69 | 115.2 |
| 0.69 to 1.39 | 66.7 |
| 1.39 to 2.08 | 24.0 |
| 2.08 to 2.77 | 7.2 |
| 2.77 to 3.47 | 1.8 |
| 3.47 to 4.16 | 1.6 |
| 4.16 to 4.86 | 2.5 |
| 4.86 to 5.55 | 1.7 |
| 5.55 to 6.24 | 2.4 |
| 6.24 to 6.94 | 0.8 |
| 6.94 to 7.63 | 0.0 |
| 7.63 to 8.32 | 0.0 |
| 8.32 to 9.02 | 0.0 |
| 9.02 to 9.71 | 0.0 |
| 9.71 to 10.41 | 0.0 |
| 10.41 to 11.10 | 0.0 |
| 11.10 to 11.79 | 0.0 |
| 11.79 to 12.49 | 0.0 |
| 12.49 to 13.18 | 19.6 |
| 13.18 to 13.87 | 21.3 |

| Mean free path up to (nm) | Share of the particle conductivity |
| --- | --- |
| 0.12 | 0.3% |
| 0.24 | 2.5% |
| 0.48 | 6.1% |
| 0.96 | 13.2% |
| 1.9 | 26.4% |
| 3.9 | 41.6% |
| 7.7 | 58.9% |
| 15 | 74.5% |
| 31 | 83.6% |
| 62 | 97.1% |

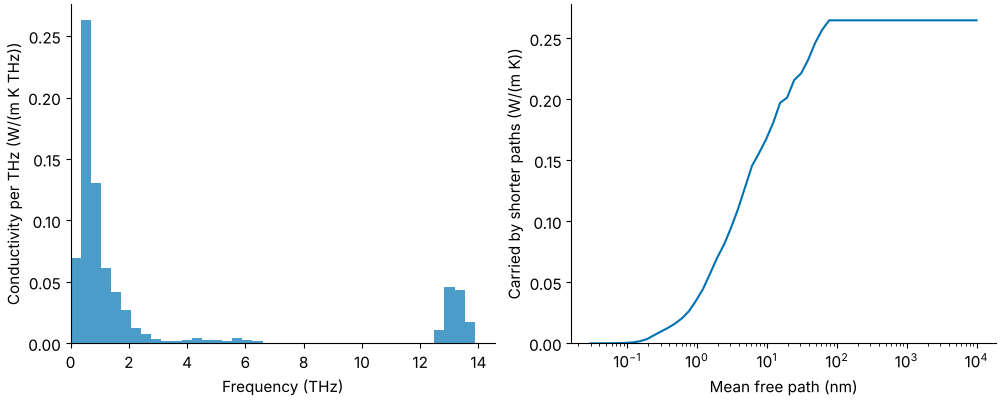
Which phonons of S3 carry the particle part of the conductivity at 300 K, by frequency (left) and accumulated over mean free path (right). Half of it comes from under 0.8 THz, and half from paths shorter than 5.1 nm.

Walls a distance L apart add a rate of about v/L to each mode. This is the mean conductivity with them, taking the terms between branches as unchanged, beside that of an isotopically pure crystal.

| T (K) | Large crystal | L = 10 nm | L = 30 nm | L = 100 nm | L = 1,000 nm | No isotopes |
| --- | --- | --- | --- | --- | --- | --- |
| 100 | 0.771 | 0.329 | 0.458 | 0.593 | 0.739 | unbounded in this theory |
| 300 | 0.386 | 0.281 | 0.325 | 0.359 | 0.382 | unbounded in this theory |
| 600 | 0.295 | 0.253 | 0.274 | 0.287 | 0.294 | unbounded in this theory |

### Convergence

At 300 K, as means over directions in W/(m K):

| Run | Wave vectors | Range of the constants (Å) | As particles | Between branches | Total |
| --- | --- | --- | --- | --- | --- |
| Main | 512 | 6.79 | 0.265 | 0.121 | 0.386 |
| Coarser mesh | 180 | 6.79 | 0.234 | 0.121 | 0.355 |
| Coarser mesh and shorter range | 180 | 5.54 | 0.249 | 0.120 | 0.369 |

The bar below also uses the test against r²SCAN+rVV10 that was made for the thermal expansion, in which the potential's harmonic forces were 0.99 times DFT's, and its anharmonic ones 0.99 times.

The runs' differences give an error bar on the mean at 300 K. Where the finer mesh gives more, what a mesh misses is taken to go as its spacing. The particle part goes as the harmonic constants to the power 3.5, over the square of the cubic ones, and the coherence roughly as the root of the harmonic ones. Scaling each set to match DFT's forces gives the last two rows.

| Source | Arithmetic | Change (W/(m K)) |
| --- | --- | --- |
| Mesh, carried on to an endless one | (0.386 − 0.355)/(∛(512/180) − 1) | 0.074 |
| Range of the constants | 0.369 − 0.355 | 0.014 |
| The potential against DFT, in the particle part | 0.265 × (0.99²/0.99^3.5 − 1) | 0.004 |
| The potential against DFT, in the coherence | 0.121 × (1/√0.99 − 1) | 0.001 |

The root of the sum of their squares is 0.075 W/(m K).

A finite mesh misses the longest sound waves, and relaxation times treat collisions that keep the crystal momentum as if they resisted the flow. Both tend to make the value too low, and leaving out four-phonon scattering and defects makes it too high.

## The polymorph's values

At 300 K the mean is 0.39 ± 0.08 W/(m K). That bar is the mean's alone, and covers the mesh and the range of the third-order constants, and the potential's difference from DFT. It doesn't cover the harmonic supercell's size, four-phonon scattering, the shift of frequencies with temperature or defects, which may matter more.

At 300 K S3 conducts 0.315, 0.487 and 0.335 W/(m K) along its conventional axes a, b and c. Half of its particle part comes from mean free paths under 5.1 nm, and grains of 30 nm would bring the mean down to 0.325 W/(m K).

In S3 41% of the rms force at 600 K isn't harmonic, so its values at that temperature and above are rough. For F in S3 45% of the rms force isn't harmonic at 300 K, so that element's motion is rough from there. No separate long-range electric term is added to the phonons, so the splitting of longitudinal from transverse optical modes is missing at Γ and rough near it. The values are for a perfect crystal, and assume that the phase survives at each temperature.




Further known sources of error: the mesh of k-points or wave vectors.